# The vibrations of Ca2GaBr3O10

The nominal charges in Ca2GaBr3O10 are Ca +2, Ga +1, Br +5 and O -2. These are the harmonic vibrations of its low states, in a learned interatomic potential.

## S1, at 0.0 meV/atom

Harmonic phonons, in a supercell of 96 atoms: the mean frequency is 8.22 THz and the highest 48.15 THz.
This small supercell only interpolates most wave vectors, so imaginary modes in it are weak evidence of instability. They came out at q = (0.5, 0, 0), 0.42i THz; q = (0.5, 0, 0.5), 0.40i THz; q = (0.5, 0.5, 0), 0.38i THz; q = (0.5, 0.5, 0.5), 0.38i THz.
On the mesh, 0.4% of the modes came out below 0.3i THz. Imaginary modes count as real in what follows.
The zero-point energy is 51.0 meV/atom. The vibrational free energy is -22.9 meV/atom at 300 K and -362.7 at 900 K, with entropies of 4.83 and 7.83 k per atom.

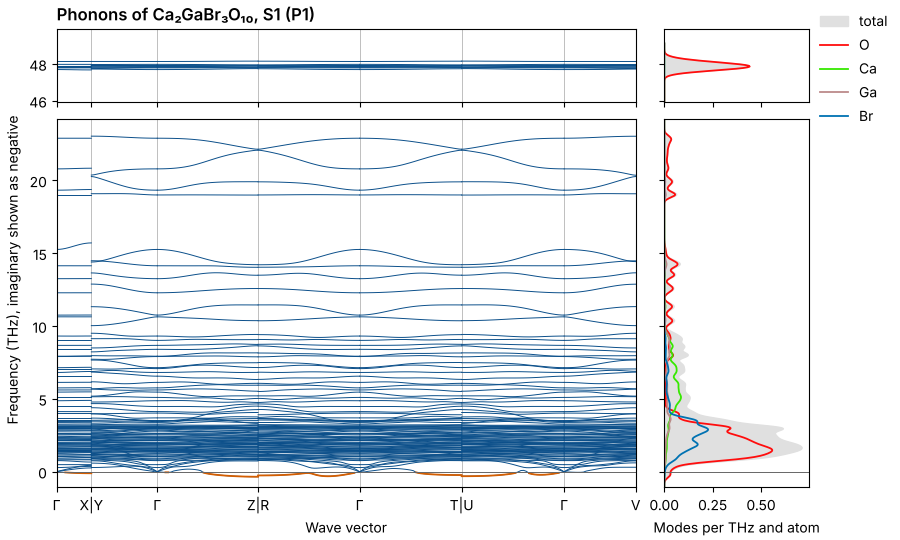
The phonon dispersion of S1, the lowest state, and its density of states by element, from finite displacements in a supercell of 512 atoms in the learned potential, with no splitting of longitudinal and transverse optical modes at Γ (the frequency axis is broken). Branches fall to 0.35i THz, but the energy rises when the atoms are moved along the softest, so that may be a roughness of the potential, and is no sound sign of an instability. The top tenth of the frequency range, which ends near 48.2 THz, is 100% O by kinetic energy.

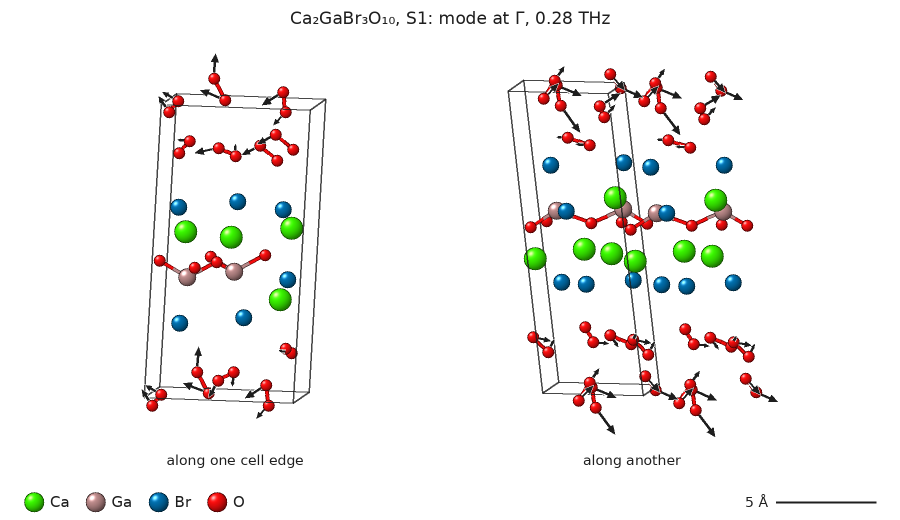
The lowest optical mode at Γ, in S1: 0.28 THz (9 cm⁻¹). By kinetic energy it is 91% O. The arrows give the atoms' displacements, much enlarged and seen along two edges of the cell. Those under 15% of the largest are left out.

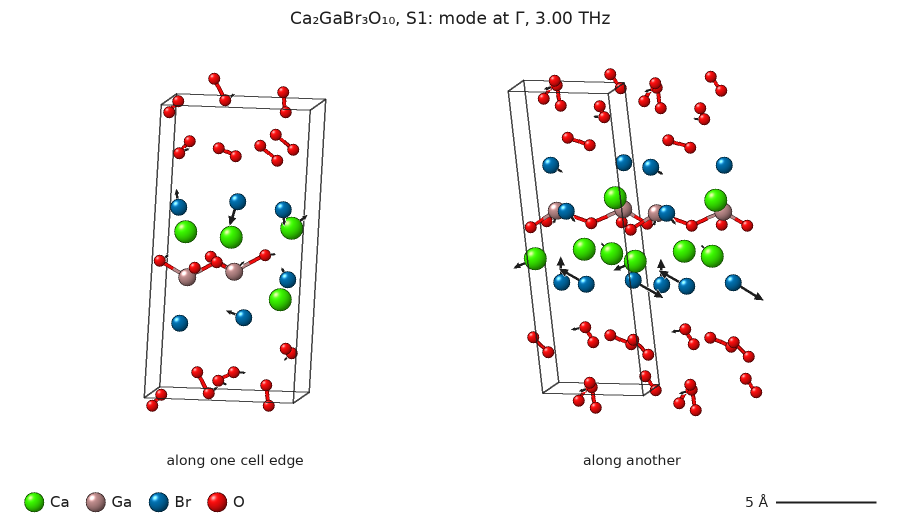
The mode at Γ in which Br carries most of the motion, in S1: 3.00 THz (100 cm⁻¹). By kinetic energy it is 89% Br. The arrows give the atoms' displacements, much enlarged and seen along two edges of the cell. Those under 15% of the largest are left out.

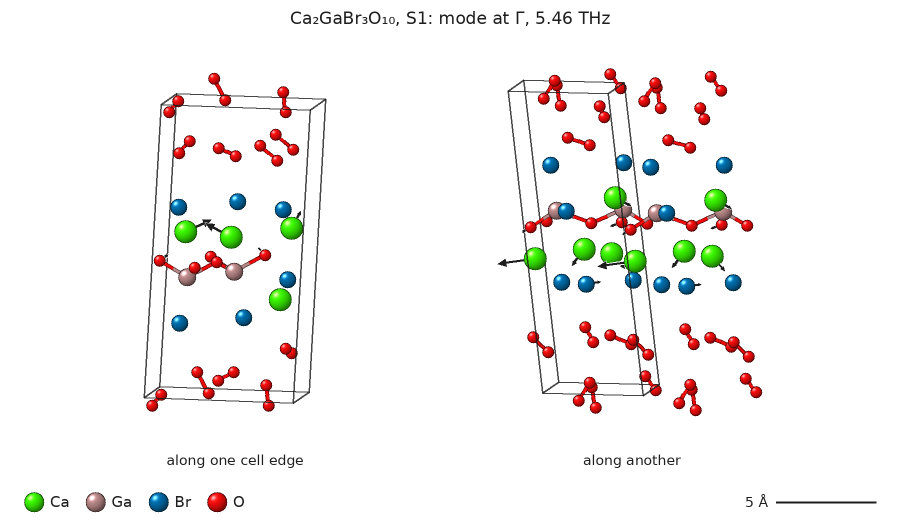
The mode at Γ in which Ca carries most of the motion, in S1: 5.46 THz (182 cm⁻¹). By kinetic energy it is 85% Ca and 11% Br. The arrows give the atoms' displacements, much enlarged and seen along two edges of the cell. Those under 15% of the largest are left out.

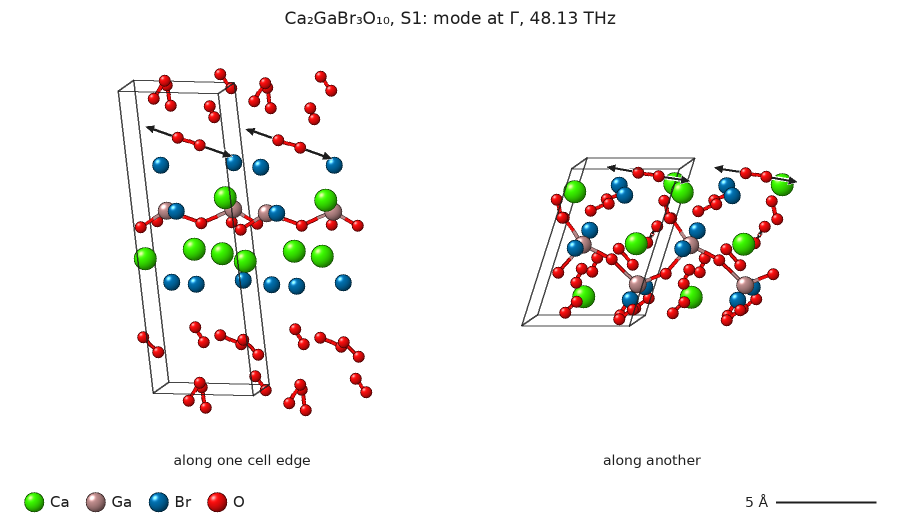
The highest mode at Γ, in S1: 48.13 THz (1605 cm⁻¹). By kinetic energy it is 100% O. The arrows give the atoms' displacements, much enlarged and seen along two edges of the cell. Those under 15% of the largest are left out.

## S2, at +0.3 meV/atom

Harmonic phonons, in a supercell of 96 atoms: the mean frequency is 8.20 THz and the highest 48.14 THz.
This small supercell only interpolates most wave vectors, so imaginary modes in it are weak evidence of instability. They came out at q = (0, 0.5, 0.5), 0.66i THz; q = (0, 0.5, 0), 0.64i THz; q = (0.5, 0, 0.5), 0.64i THz; q = (0.5, 0, 0), 0.63i THz.
On the mesh, 1.0% of the modes came out below 0.3i THz. Imaginary modes count as real in what follows.
The zero-point energy is 50.9 meV/atom. The vibrational free energy is -23.2 meV/atom at 300 K and -363.3 at 900 K, with entropies of 4.84 and 7.84 k per atom.

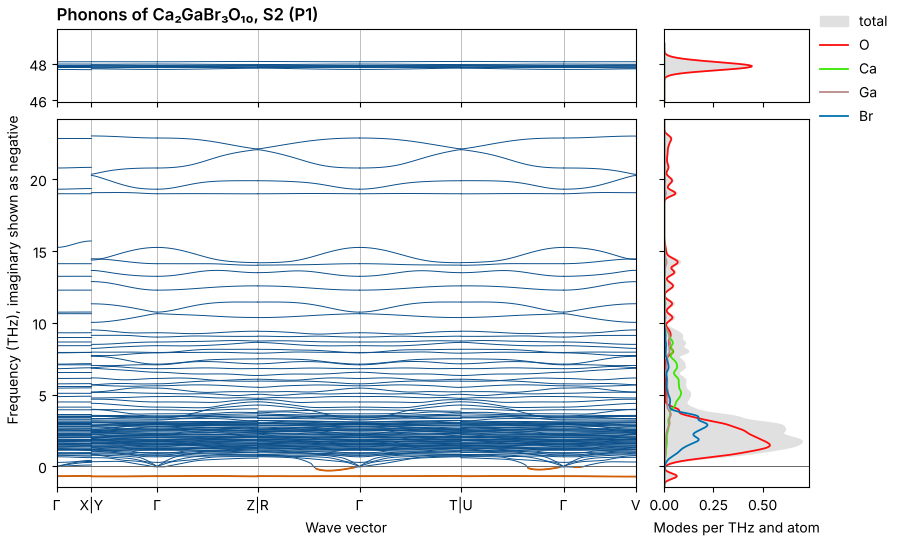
The phonon dispersion of S2, at +0.3 meV/atom, and its density of states by element, from finite displacements in a supercell of 512 atoms in the learned potential, with no splitting of longitudinal and transverse optical modes at Γ (the frequency axis is broken). Branches fall to 0.72i THz, but the energy rises when the atoms are moved along the softest, so that may be a roughness of the potential, and is no sound sign of an instability. The top tenth of the frequency range, which ends near 48.1 THz, is 100% O by kinetic energy.

## S3, at +0.4 meV/atom

Harmonic phonons, in a supercell of 96 atoms: the mean frequency is 8.17 THz and the highest 48.00 THz.
At the few wave vectors tested for instability, no mode lies below 0.3i THz.
The zero-point energy is 50.7 meV/atom. The vibrational free energy is -25.1 meV/atom at 300 K and -368.9 at 900 K, with entropies of 4.91 and 7.91 k per atom.

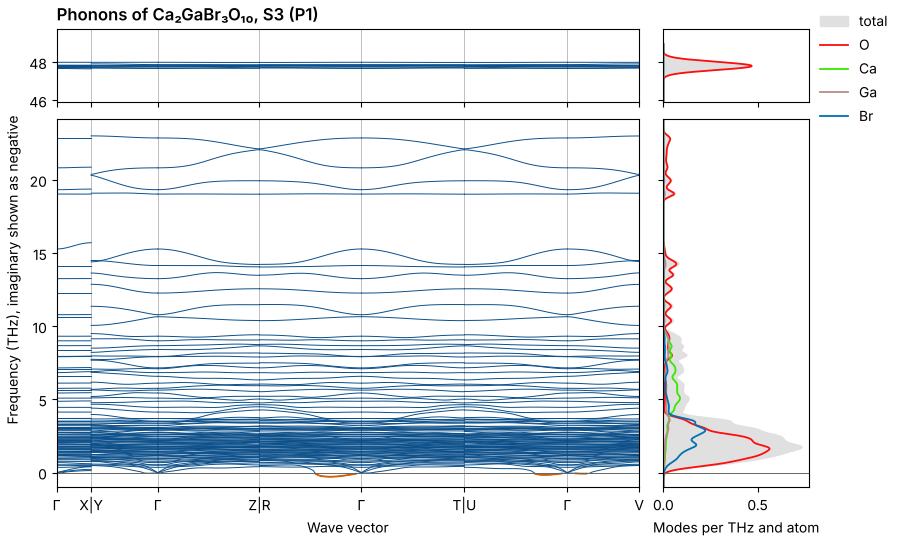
The phonon dispersion of S3, at +0.4 meV/atom, and its density of states by element, from finite displacements in a supercell of 512 atoms in the learned potential, with no splitting of longitudinal and transverse optical modes at Γ (the frequency axis is broken). A branch dips to 0.28i THz, but only where it is interpolated: at the wave vectors that the supercell holds, none is imaginary. The top tenth of the frequency range, which ends near 48.0 THz, is 100% O by kinetic energy, and the lowest 15% of the modes are 84% O.
